# The vibrations of Au5I4Cl

The nominal charges in Au5I4Cl are Au +1, I -1 and Cl -1. These are the harmonic vibrations of its low states, in a learned interatomic potential.

## S1, at 0.0 meV/atom

Harmonic phonons, in a supercell of 80 atoms: the mean frequency is 2.80 THz and the highest 9.23 THz.
At the few wave vectors tested for instability, no mode lies below 0.3i THz.
The zero-point energy is 17.4 meV/atom. The vibrational free energy is -84.2 meV/atom at 300 K and -510.9 at 900 K, with entropies of 6.34 and 9.60 k per atom.

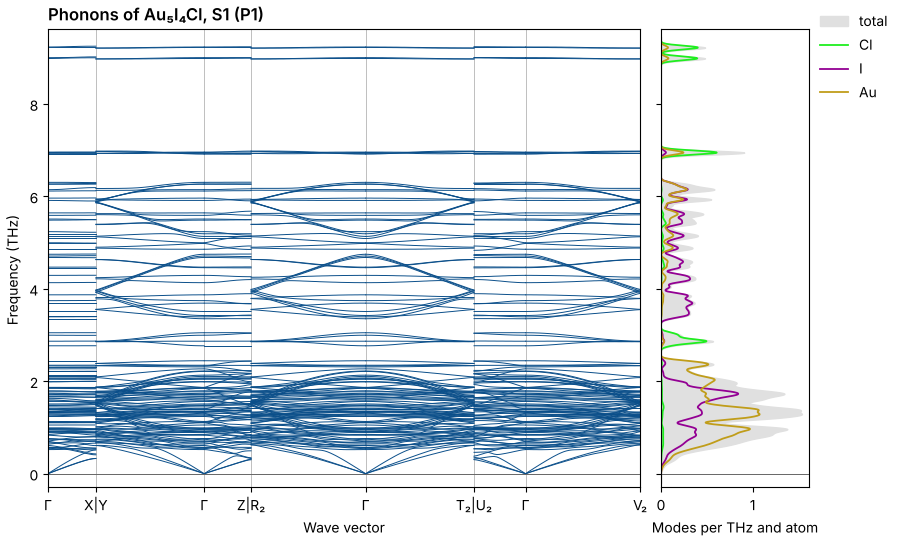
The phonon dispersion of S1, the lowest state, and its density of states by element, from finite displacements in a supercell of 640 atoms in the learned potential, with no splitting of longitudinal and transverse optical modes at Γ. No branch is imaginary. The top tenth of the frequency range, which ends near 9.3 THz, is 83% Cl and 17% Au by kinetic energy, and the lowest 15% of the modes are 66% Au and 31% I.

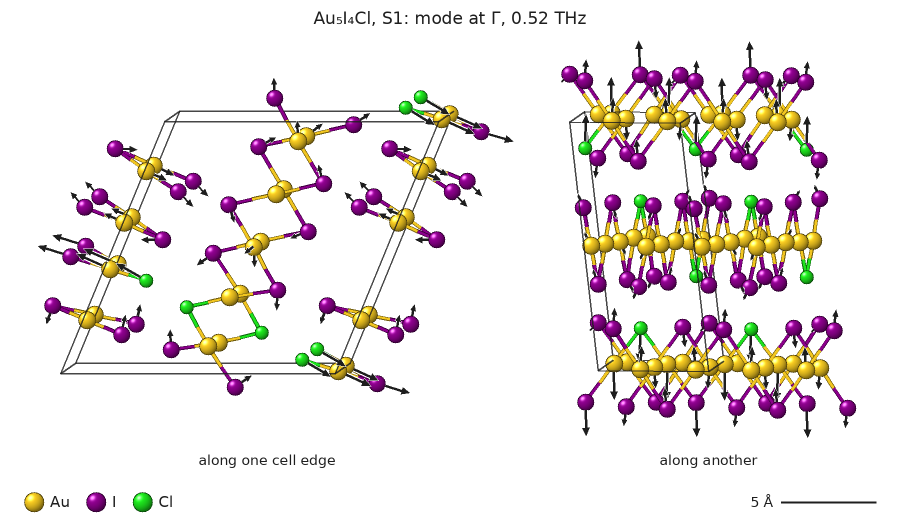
The lowest optical mode at Γ, in S1: 0.52 THz (17 cm⁻¹). By kinetic energy it is 63% Au and 33% I. The arrows give the atoms' displacements, much enlarged and seen along two edges of the cell. Those under 15% of the largest are left out.

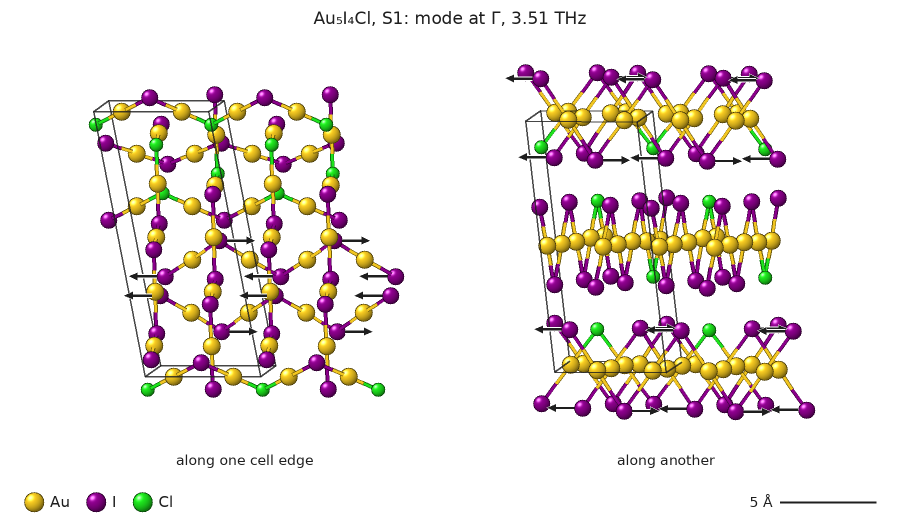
The mode at Γ in which I carries most of the motion, in S1: 3.51 THz (117 cm⁻¹). By kinetic energy it is 99% I. The arrows give the atoms' displacements, much enlarged and seen along two edges of the cell. Those under 15% of the largest are left out.

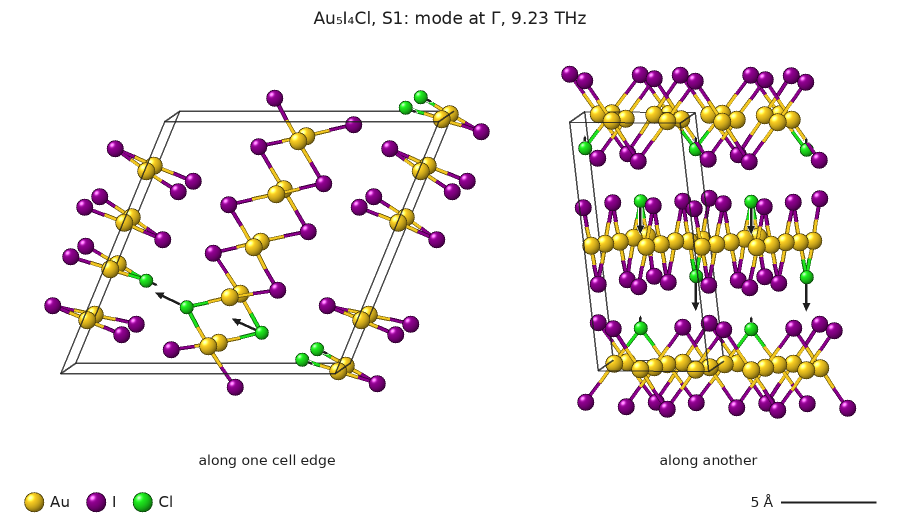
The highest mode at Γ, in S1: 9.23 THz (308 cm⁻¹). By kinetic energy it is 83% Cl and 16% Au. The arrows give the atoms' displacements, much enlarged and seen along two edges of the cell. Those under 15% of the largest are left out.
